# Molecular dynamics: survival, melting and thermal motion: Co12PbO19, polymorph S1 (part 2 of 2)

Calculated in a learned interatomic potential, except where DFT or a functional is named.

The nominal charges in Co12PbO19 are Co +3, Pb +2 and O -2.

## Thermal motion

The mean squared displacement of Pb, in Å²:

| Time (ps) | 300 K | 625 K | 950 K | 1300 K | 1625 K |
| --- | --- | --- | --- | --- | --- |
| 0.05 | 0.009 | 0.017 | 0.029 | 0.040 | 0.047 |
| 0.10 | 0.031 | 0.062 | 0.104 | 0.143 | 0.167 |
| 0.15 | 0.057 | 0.115 | 0.195 | 0.273 | 0.323 |
| 0.25 | 0.091 | 0.180 | 0.309 | 0.453 | 0.579 |
| 0.45 | 0.037 | 0.060 | 0.108 | 0.215 | 0.407 |
| 0.75 | 0.059 | 0.133 | 0.234 | 0.319 | 0.330 |
| 1.35 | 0.045 | 0.101 | 0.192 | 0.316 | 0.354 |
| 2.30 | 0.045 | 0.081 | 0.145 | 0.237 | 0.403 |
| 4.00 | 0.057 | 0.101 | 0.177 | 0.258 | 0.366 |
| 6.00 | 0.041 | 0.091 | 0.161 | 0.262 | 0.383 |
| 8.00 | 0.045 | 0.097 | 0.182 | 0.259 | 0.370 |
| 10.00 | 0.055 | 0.107 | 0.161 | 0.277 | 0.363 |
| 12.00 | 0.050 | 0.103 | 0.169 | 0.262 | 0.343 |
| 14.00 | 0.048 | 0.093 | 0.165 | 0.260 | 0.382 |
| 16.00 | 0.044 | 0.093 | 0.170 | 0.251 | 0.341 |

U is the variance of an atom's position along one direction, for the atoms that kept to one site, with their mean position over each picosecond within 1 Å of it, and B = 8π²U is the thermal factor that diffraction would measure. Their errors are from the scatter among copies of one site, and from how far the run was off its temperature, and are doubled, since the copies don't move independently. The counts and the furthest move compare an atom's mean position in the last picosecond with that in the first, so they leave out vibration and fast turning. D is a sixth of the slope of the mean squared displacement, between a tenth and four tenths of the run. It is resolved if it's over three times its error, from resampling the atoms, and ten atoms went beyond 2 Å, or if it's over twice its error and five went beyond 6 Å. The element then diffuses if two went beyond 6 Å, and otherwise D is an upper limit. Short of that, it changes place if any atom went beyond 2 Å, and strays if over a quarter of its atoms didn't keep to one site. Otherwise it vibrates, off its site if half its atoms ended over 0.5 Å from any.

| T (K) | Element | Atoms | Kept one site | Median from a site (Å) | U (Å²) | B (Å²) | Over 2 Å | Over 6 Å | Furthest (Å) | D (cm²/s) | Verdict |
| --- | --- | --- | --- | --- | --- | --- | --- | --- | --- | --- | --- |
| 300 | O | 228 | 228 | 0.02 | 0.0034 ± 0.0001 | 0.27 ± 0.01 | 0 | 0 | 0.1 | not resolved | vibrates |
| 300 | Co | 144 | 144 | 0.01 | 0.0030 ± 0.0001 | 0.24 ± 0.01 | 0 | 0 | 0.2 | not resolved | vibrates |
| 300 | Pb | 12 | 12 | 0.03 | 0.0085 ± 0.0004 | 0.67 ± 0.03 | 0 | 0 | 0.1 | not resolved | vibrates |
| 625 | O | 228 | 228 | 0.02 | 0.0070 ± 0.0001 | 0.55 ± 0.01 | 0 | 0 | 0.1 | not resolved | vibrates |
| 625 | Co | 144 | 144 | 0.01 | 0.0058 ± 0.0001 | 0.45 ± 0.01 | 0 | 0 | 0.1 | not resolved | vibrates |
| 625 | Pb | 12 | 12 | 0.04 | 0.0164 ± 0.0007 | 1.29 ± 0.06 | 0 | 0 | 0.1 | not resolved | vibrates |
| 950 | O | 228 | 228 | 0.04 | 0.0120 ± 0.0002 | 0.95 ± 0.02 | 0 | 0 | 0.1 | not resolved | vibrates |
| 950 | Co | 144 | 144 | 0.03 | 0.0101 ± 0.0002 | 0.80 ± 0.02 | 0 | 0 | 0.4 | not resolved | vibrates |
| 950 | Pb | 12 | 12 | 0.03 | 0.0283 ± 0.0020 | 2.23 ± 0.15 | 0 | 0 | 0.1 | not resolved | vibrates |
| 1300 | O | 228 | 228 | 0.05 | 0.0197 ± 0.0004 | 1.56 ± 0.03 | 0 | 0 | 0.2 | not resolved | vibrates |
| 1300 | Co | 144 | 144 | 0.03 | 0.0171 ± 0.0004 | 1.35 ± 0.03 | 0 | 0 | 0.4 | not resolved | vibrates |
| 1300 | Pb | 12 | 12 | 0.05 | 0.0436 ± 0.0031 | 3.44 ± 0.24 | 0 | 0 | 0.2 | not resolved | vibrates |
| 1625 | O | 228 | 228 | 0.08 | 0.0307 ± 0.0002 | 2.42 ± 0.02 | 0 | 0 | 0.2 | not resolved | vibrates |
| 1625 | Co | 144 | 144 | 0.06 | 0.0280 ± 0.0005 | 2.21 ± 0.04 | 0 | 0 | 0.6 | not resolved | vibrates |
| 1625 | Pb | 12 | 12 | 0.11 | 0.0613 ± 0.0014 | 4.84 ± 0.11 | 0 | 0 | 0.3 | not resolved | vibrates |

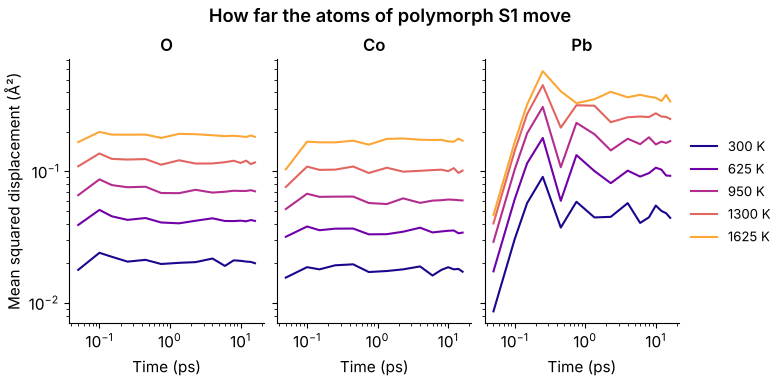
Each element's mean squared displacement against time in polymorph S1, with no defects put in. A level line is bounded motion, such as vibration or a group's turning, and one that keeps rising is hopping, diffusion or the sliding of layers or chains.

## Radial distributions

g(r) is the density of one element's atoms at a distance r from another's, over their mean density. It was gathered in the mean cell in steps of 0.05 Å, and is printed in steps of 0.1 Å from the first that isn't empty.

At 300 K:

| r (Å) | O–O | O–Co | O–Pb | Co–Co | Co–Pb | Pb–Pb |
| --- | --- | --- | --- | --- | --- | --- |
| 1.75 | 0 | 0.49 | 0 | 0 | 0 | 0 |
| 1.85 | 0 | 9.84 | 0 | 0 | 0 | 0 |
| 1.95 | 0 | 8.45 | 0 | 0 | 0 | 0 |
| 2.05 | 0 | 0.76 | 0 | 0 | 0 | 0 |
| 2.15 | 0 | 0.11 | 0 | 0 | 0 | 0 |
| 2.25 | 0 | 0.03 | 0.29 | 0 | 0 | 0 |
| 2.35 | 0.22 | 0.02 | 1.46 | 0.02 | 0 | 0 |
| 2.45 | 1.69 | 0.02 | 2.32 | 0.42 | 0 | 0 |
| 2.55 | 3.17 | 0.02 | 2.72 | 0.36 | 0 | 0 |
| 2.65 | 2.71 | 0.02 | 3.06 | 0.09 | 0 | 0 |
| 2.75 | 3.61 | 0.01 | 3.07 | 2.90 | 0 | 0 |
| 2.85 | 3.52 | 0 | 2.77 | 5.20 | 0 | 0 |
| 2.95 | 1.47 | 0.01 | 1.75 | 0.62 | 0 | 0 |
| 3.05 | 1.07 | 0.05 | 0.87 | 0.01 | 0.20 | 0 |
| 3.15 | 0.96 | 0.29 | 0.71 | 0.25 | 1.36 | 0 |
| 3.25 | 0.38 | 1.28 | 0.71 | 2.61 | 4.06 | 0 |
| 3.35 | 0.06 | 2.12 | 0.40 | 4.77 | 5.64 | 0 |
| 3.45 | 0 | 2.48 | 0.11 | 2.60 | 6.21 | 0 |
| 3.55 | 0 | 2.01 | 0.10 | 1.58 | 4.40 | 0 |
| 3.65 | 0.21 | 0.78 | 0.48 | 0.70 | 1.73 | 0 |
| 3.75 | 1.41 | 0.48 | 1.22 | 0.31 | 0.42 | 0 |
| 3.85 | 1.21 | 0.32 | 1.49 | 0.29 | 0.05 | 0 |
| 3.95 | 0.46 | 0.23 | 1.08 | 0.14 | 0.01 | 0 |
| 4.05 | 0.42 | 0.25 | 0.49 | 0.04 | 0 | 0 |
| 4.15 | 0.61 | 0.70 | 0.41 | 0.04 | 0 | 0 |
| 4.25 | 0.59 | 1.52 | 0.42 | 0.07 | 0 | 0 |
| 4.35 | 0.23 | 2.50 | 0.33 | 0.10 | 0 | 0 |
| 4.45 | 0.16 | 2.52 | 0.21 | 0.16 | 0.03 | 0 |
| 4.55 | 0.69 | 1.94 | 0.59 | 0.12 | 0.26 | 0 |
| 4.65 | 1.51 | 1.71 | 1.38 | 0.05 | 0.85 | 0 |
| 4.75 | 2.07 | 0.57 | 2.34 | 0.43 | 1.00 | 0 |

At 625 K:

| r (Å) | O–O | O–Co | O–Pb | Co–Co | Co–Pb | Pb–Pb |
| --- | --- | --- | --- | --- | --- | --- |
| 1.65 | 0 | 0.01 | 0 | 0 | 0 | 0 |
| 1.75 | 0 | 1.32 | 0 | 0 | 0 | 0 |
| 1.85 | 0 | 8.52 | 0 | 0 | 0 | 0 |
| 1.95 | 0 | 7.81 | 0 | 0 | 0 | 0 |
| 2.05 | 0 | 1.79 | 0 | 0 | 0 | 0 |
| 2.15 | 0 | 0.25 | 0.07 | 0 | 0 | 0 |
| 2.25 | 0.03 | 0.06 | 0.48 | 0 | 0 | 0 |
| 2.35 | 0.38 | 0.02 | 1.26 | 0.04 | 0 | 0 |
| 2.45 | 1.63 | 0.01 | 2.44 | 0.34 | 0 | 0 |
| 2.55 | 2.83 | 0.02 | 2.69 | 0.36 | 0 | 0 |
| 2.65 | 2.92 | 0.02 | 3.03 | 0.35 | 0 | 0 |
| 2.75 | 3.32 | 0.01 | 2.72 | 2.73 | 0 | 0 |
| 2.85 | 3.18 | 0.01 | 2.32 | 4.35 | 0.01 | 0 |
| 2.95 | 1.98 | 0.03 | 1.64 | 1.40 | 0.06 | 0 |
| 3.05 | 1.18 | 0.10 | 1.25 | 0.14 | 0.47 | 0 |
| 3.15 | 0.88 | 0.39 | 0.95 | 0.60 | 1.62 | 0 |
| 3.25 | 0.46 | 1.18 | 0.71 | 2.39 | 3.55 | 0 |
| 3.35 | 0.14 | 1.98 | 0.48 | 3.91 | 5.09 | 0 |
| 3.45 | 0.03 | 2.24 | 0.22 | 2.90 | 5.40 | 0 |
| 3.55 | 0.03 | 1.88 | 0.22 | 1.69 | 4.29 | 0 |
| 3.65 | 0.33 | 1.05 | 0.51 | 0.87 | 2.35 | 0 |
| 3.75 | 1.12 | 0.56 | 0.99 | 0.38 | 0.96 | 0 |
| 3.85 | 1.11 | 0.37 | 1.15 | 0.28 | 0.30 | 0 |
| 3.95 | 0.62 | 0.29 | 1.07 | 0.14 | 0.03 | 0 |
| 4.05 | 0.47 | 0.34 | 0.76 | 0.09 | 0 | 0 |
| 4.15 | 0.53 | 0.70 | 0.49 | 0.07 | 0 | 0 |
| 4.25 | 0.54 | 1.41 | 0.38 | 0.07 | 0 | 0 |
| 4.35 | 0.34 | 2.25 | 0.37 | 0.09 | 0.02 | 0 |
| 4.45 | 0.33 | 2.47 | 0.40 | 0.12 | 0.12 | 0 |
| 4.55 | 0.69 | 2.04 | 0.70 | 0.11 | 0.34 | 0 |
| 4.65 | 1.36 | 1.58 | 1.33 | 0.12 | 0.57 | 0 |
| 4.75 | 2.00 | 0.82 | 2.05 | 0.60 | 0.80 | 0 |

At 950 K:

| r (Å) | O–O | O–Co | O–Pb | Co–Co | Co–Pb | Pb–Pb |
| --- | --- | --- | --- | --- | --- | --- |
| 1.65 | 0 | 0.08 | 0 | 0 | 0 | 0 |
| 1.75 | 0 | 1.88 | 0 | 0 | 0 | 0 |
| 1.85 | 0 | 7.52 | 0 | 0 | 0 | 0 |
| 1.95 | 0 | 7.06 | 0 | 0 | 0 | 0 |
| 2.05 | 0 | 2.60 | 0.02 | 0 | 0 | 0 |
| 2.15 | 0 | 0.53 | 0.13 | 0 | 0 | 0 |
| 2.25 | 0.06 | 0.14 | 0.59 | 0 | 0 | 0 |
| 2.35 | 0.48 | 0.05 | 1.47 | 0.05 | 0 | 0 |
| 2.45 | 1.55 | 0.02 | 2.14 | 0.25 | 0 | 0 |
| 2.55 | 2.56 | 0.01 | 2.71 | 0.35 | 0 | 0 |
| 2.65 | 2.97 | 0.01 | 2.66 | 0.62 | 0 | 0 |
| 2.75 | 3.21 | 0.01 | 2.47 | 2.48 | 0.01 | 0 |
| 2.85 | 3.01 | 0.03 | 2.27 | 3.77 | 0.03 | 0 |
| 2.95 | 2.13 | 0.06 | 1.75 | 1.85 | 0.20 | 0 |
| 3.05 | 1.37 | 0.14 | 1.33 | 0.48 | 0.74 | 0 |
| 3.15 | 0.90 | 0.46 | 1.09 | 0.81 | 1.75 | 0 |
| 3.25 | 0.51 | 1.15 | 0.71 | 2.21 | 3.25 | 0 |
| 3.35 | 0.21 | 1.81 | 0.48 | 3.33 | 4.34 | 0 |
| 3.45 | 0.07 | 2.02 | 0.39 | 2.89 | 4.88 | 0 |
| 3.55 | 0.08 | 1.76 | 0.38 | 1.77 | 3.68 | 0 |
| 3.65 | 0.39 | 1.17 | 0.53 | 0.98 | 2.76 | 0 |
| 3.75 | 0.93 | 0.67 | 0.80 | 0.54 | 1.49 | 0 |
| 3.85 | 1.02 | 0.43 | 1.05 | 0.34 | 0.71 | 0 |
| 3.95 | 0.72 | 0.34 | 0.92 | 0.18 | 0.26 | 0 |
| 4.05 | 0.51 | 0.42 | 0.83 | 0.11 | 0.07 | 0 |
| 4.15 | 0.49 | 0.74 | 0.61 | 0.10 | 0.02 | 0 |
| 4.25 | 0.49 | 1.38 | 0.45 | 0.09 | 0.02 | 0 |
| 4.35 | 0.41 | 2.07 | 0.39 | 0.09 | 0.08 | 0 |
| 4.45 | 0.43 | 2.36 | 0.54 | 0.11 | 0.13 | 0 |
| 4.55 | 0.74 | 2.04 | 0.82 | 0.11 | 0.34 | 0 |
| 4.65 | 1.28 | 1.55 | 1.35 | 0.20 | 0.49 | 0 |
| 4.75 | 1.88 | 0.95 | 1.88 | 0.66 | 0.56 | 0 |

At 1300 K:

| r (Å) | O–O | O–Co | O–Pb | Co–Co | Co–Pb | Pb–Pb |
| --- | --- | --- | --- | --- | --- | --- |
| 1.65 | 0 | 0.21 | 0 | 0 | 0 | 0 |
| 1.75 | 0 | 2.33 | 0 | 0 | 0 | 0 |
| 1.85 | 0 | 6.58 | 0 | 0 | 0 | 0 |
| 1.95 | 0 | 6.14 | 0.01 | 0 | 0 | 0 |
| 2.05 | 0 | 3.14 | 0.05 | 0 | 0 | 0 |
| 2.15 | 0.01 | 1.07 | 0.20 | 0 | 0 | 0 |
| 2.25 | 0.11 | 0.34 | 0.80 | 0.01 | 0 | 0 |
| 2.35 | 0.51 | 0.13 | 1.55 | 0.04 | 0 | 0 |
| 2.45 | 1.41 | 0.06 | 2.12 | 0.17 | 0 | 0 |
| 2.55 | 2.29 | 0.03 | 2.39 | 0.32 | 0 | 0 |
| 2.65 | 2.89 | 0.02 | 2.50 | 0.79 | 0 | 0 |
| 2.75 | 3.06 | 0.02 | 2.19 | 2.20 | 0.01 | 0 |
| 2.85 | 2.83 | 0.04 | 2.07 | 3.14 | 0.08 | 0 |
| 2.95 | 2.32 | 0.08 | 1.67 | 2.20 | 0.20 | 0 |
| 3.05 | 1.61 | 0.21 | 1.35 | 1.03 | 0.77 | 0 |
| 3.15 | 1.07 | 0.50 | 1.14 | 1.07 | 1.75 | 0 |
| 3.25 | 0.60 | 1.05 | 0.83 | 1.99 | 2.90 | 0 |
| 3.35 | 0.32 | 1.61 | 0.68 | 2.81 | 3.71 | 0 |
| 3.45 | 0.15 | 1.81 | 0.54 | 2.70 | 4.21 | 0 |
| 3.55 | 0.14 | 1.66 | 0.45 | 1.97 | 3.68 | 0 |
| 3.65 | 0.39 | 1.24 | 0.60 | 1.19 | 2.91 | 0 |
| 3.75 | 0.77 | 0.81 | 0.69 | 0.66 | 1.97 | 0 |
| 3.85 | 0.88 | 0.54 | 0.86 | 0.39 | 1.17 | 0 |
| 3.95 | 0.74 | 0.43 | 0.83 | 0.25 | 0.55 | 0 |
| 4.05 | 0.57 | 0.48 | 0.87 | 0.17 | 0.26 | 0 |
| 4.15 | 0.50 | 0.77 | 0.67 | 0.13 | 0.09 | 0 |
| 4.25 | 0.47 | 1.27 | 0.56 | 0.12 | 0.06 | 0 |
| 4.35 | 0.47 | 1.88 | 0.52 | 0.12 | 0.07 | 0 |
| 4.45 | 0.52 | 2.14 | 0.63 | 0.12 | 0.10 | 0 |
| 4.55 | 0.75 | 2.04 | 0.85 | 0.13 | 0.25 | 0 |
| 4.65 | 1.18 | 1.61 | 1.15 | 0.24 | 0.36 | 0.04 |
| 4.75 | 1.69 | 1.13 | 1.57 | 0.59 | 0.48 | 0.04 |
| 4.85 | 2.04 | 0.72 | 1.92 | 1.14 | 0.58 | 0.11 |

At 1625 K:

| r (Å) | O–O | O–Co | O–Pb | Co–Co | Co–Pb | Pb–Pb |
| --- | --- | --- | --- | --- | --- | --- |
| 1.55 | 0 | 0.01 | 0 | 0 | 0 | 0 |
| 1.65 | 0 | 0.43 | 0 | 0 | 0 | 0 |
| 1.75 | 0 | 2.62 | 0 | 0 | 0 | 0 |
| 1.85 | 0 | 5.68 | 0 | 0 | 0 | 0 |
| 1.95 | 0 | 5.53 | 0 | 0 | 0 | 0 |
| 2.05 | 0 | 3.23 | 0.12 | 0 | 0 | 0 |
| 2.15 | 0.02 | 1.51 | 0.45 | 0 | 0 | 0 |
| 2.25 | 0.15 | 0.65 | 0.89 | 0.01 | 0 | 0 |
| 2.35 | 0.53 | 0.29 | 1.53 | 0.03 | 0 | 0 |
| 2.45 | 1.32 | 0.16 | 1.98 | 0.10 | 0 | 0 |
| 2.55 | 2.11 | 0.08 | 2.01 | 0.33 | 0 | 0 |
| 2.65 | 2.63 | 0.06 | 2.11 | 0.85 | 0.01 | 0 |
| 2.75 | 2.85 | 0.06 | 2.13 | 1.91 | 0.04 | 0 |
| 2.85 | 2.73 | 0.07 | 1.81 | 2.66 | 0.14 | 0 |
| 2.95 | 2.39 | 0.14 | 1.69 | 2.27 | 0.36 | 0 |
| 3.05 | 1.79 | 0.26 | 1.49 | 1.59 | 0.86 | 0 |
| 3.15 | 1.26 | 0.54 | 1.22 | 1.42 | 1.61 | 0 |
| 3.25 | 0.80 | 0.95 | 0.98 | 1.89 | 2.52 | 0 |
| 3.35 | 0.47 | 1.35 | 0.75 | 2.38 | 3.19 | 0 |
| 3.45 | 0.27 | 1.60 | 0.66 | 2.46 | 3.46 | 0 |
| 3.55 | 0.24 | 1.53 | 0.59 | 1.97 | 3.29 | 0 |
| 3.65 | 0.40 | 1.25 | 0.58 | 1.38 | 2.97 | 0 |
| 3.75 | 0.65 | 0.90 | 0.70 | 0.87 | 2.29 | 0 |
| 3.85 | 0.76 | 0.67 | 0.75 | 0.53 | 1.59 | 0 |
| 3.95 | 0.71 | 0.57 | 0.77 | 0.33 | 1.05 | 0 |
| 4.05 | 0.59 | 0.60 | 0.73 | 0.24 | 0.57 | 0 |
| 4.15 | 0.52 | 0.83 | 0.76 | 0.17 | 0.31 | 0 |
| 4.25 | 0.49 | 1.20 | 0.61 | 0.14 | 0.17 | 0 |
| 4.35 | 0.51 | 1.65 | 0.65 | 0.12 | 0.13 | 0 |
| 4.45 | 0.59 | 1.93 | 0.70 | 0.13 | 0.13 | 0 |
| 4.55 | 0.79 | 1.93 | 0.88 | 0.17 | 0.16 | 0 |
| 4.65 | 1.11 | 1.65 | 1.10 | 0.26 | 0.26 | 0 |
| 4.75 | 1.50 | 1.27 | 1.34 | 0.58 | 0.39 | 0.08 |
| 4.85 | 1.76 | 0.92 | 1.73 | 0.97 | 0.50 | 0.11 |

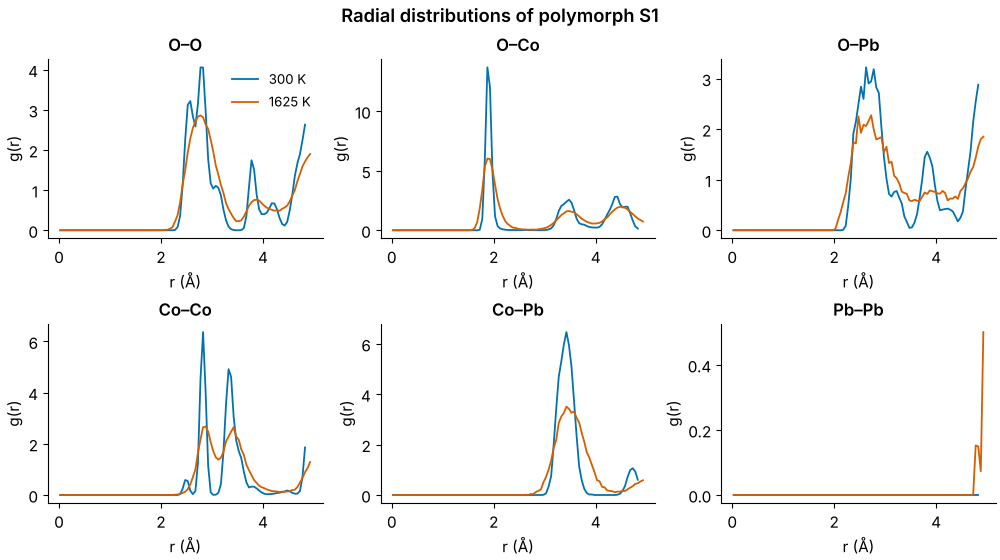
The radial distribution of each pair of elements in polymorph S1, at 300 and 1625 K.

The number of neighbours is the integral of 4πr²ρ g(r) out to the minimum after the first peak, on the finer steps. A peak under 0.8 doesn't count, and a pair is left out unless g(r), smoothed, then falls to under 1 and under 0.6 of the peak within the range gathered.

| T (K) | Pair | Peak (Å) | Height | Minimum (Å) | Of the second round the first | Of the first round the second |
| --- | --- | --- | --- | --- | --- | --- |
| 300 | O–O | 2.78 | 4.1 | 3.50 | 11.37 | 11.37 |
| 625 | O–O | 2.78 | 3.4 | 3.50 | 11.37 | 11.37 |
| 950 | O–O | 2.78 | 3.3 | 3.50 | 11.36 | 11.36 |
| 1300 | O–O | 2.73 | 3.1 | 3.50 | 11.34 | 11.34 |
| 1625 | O–O | 2.78 | 2.9 | 3.55 | 11.37 | 11.37 |
| 300 | O–Co | 1.88 | 13.7 | 2.90 | 3.58 | 5.67 |
| 625 | O–Co | 1.88 | 10.5 | 2.80 | 3.57 | 5.66 |
| 950 | O–Co | 1.88 | 8.6 | 2.65 | 3.56 | 5.64 |
| 1300 | O–Co | 1.88 | 7.3 | 2.70 | 3.56 | 5.64 |
| 1625 | O–Co | 1.88 | 6.0 | 2.75 | 3.56 | 5.63 |
| 300 | O–Pb | 2.62 | 3.2 | 3.50 | 0.63 | 12.00 |
| 625 | O–Pb | 2.62 | 3.1 | 3.50 | 0.63 | 11.98 |
| 950 | O–Pb | 2.58 | 2.9 | 3.50 | 0.62 | 11.87 |
| 1300 | O–Pb | 2.62 | 2.5 | 3.55 | 0.62 | 11.82 |
| 1625 | O–Pb | 2.73 | 2.3 | 3.60 | 0.62 | 11.74 |
| 300 | Co–Co | 2.83 | 6.4 | 3.10 | 3.75 | 3.75 |
| 625 | Co–Co | 2.83 | 4.9 | 3.10 | 3.77 | 3.77 |
| 950 | Co–Co | 2.83 | 3.9 | 3.10 | 3.82 | 3.82 |
| 300 | Co–Pb | 3.43 | 6.5 | 4.10 | 1.17 | 14.00 |
| 625 | Co–Pb | 3.43 | 5.4 | 4.20 | 1.17 | 14.00 |
| 950 | Co–Pb | 3.48 | 4.9 | 4.20 | 1.17 | 14.00 |
| 1300 | Co–Pb | 3.48 | 4.3 | 4.30 | 1.17 | 14.01 |
| 1625 | Co–Pb | 3.43 | 3.5 | 4.40 | 1.17 | 14.09 |

## Vibrational spectra

Each element's spectrum is the power of the Fourier transform of its velocities, in overlapping windows of 4 ps, with the frequencies corrected for the time step. For comparison the 1152 harmonic modes of the same box were found at 0 K by finite displacements, up to 22.7 THz, and none is imaginary beyond 0.3i THz. The difference between the two is from expansion and anharmonic motion.

The spectrum of O in 1/THz, smoothed by a Gaussian of σ = 0.30 THz, up to 25.8 THz and without the empty rows:

| THz | Harmonic | 300 K | 625 K | 950 K | 1300 K | 1625 K |
| --- | --- | --- | --- | --- | --- | --- |
| 0.25 | 0.001 | 0.000 | 0.000 | 0.000 | 0.000 | 0.000 |
| 0.75 | 0.000 | 0.000 | 0.000 | 0.000 | 0.001 | 0.001 |
| 1.25 | 0.001 | 0.002 | 0.001 | 0.002 | 0.003 | 0.003 |
| 1.75 | 0.003 | 0.003 | 0.002 | 0.003 | 0.003 | 0.005 |
| 2.25 | 0.003 | 0.003 | 0.003 | 0.004 | 0.005 | 0.008 |
| 2.75 | 0.004 | 0.004 | 0.006 | 0.007 | 0.009 | 0.012 |
| 3.25 | 0.008 | 0.007 | 0.008 | 0.011 | 0.012 | 0.015 |
| 3.75 | 0.011 | 0.012 | 0.010 | 0.013 | 0.014 | 0.018 |
| 4.25 | 0.012 | 0.013 | 0.011 | 0.014 | 0.019 | 0.024 |
| 4.75 | 0.019 | 0.020 | 0.017 | 0.020 | 0.025 | 0.027 |
| 5.25 | 0.027 | 0.027 | 0.026 | 0.025 | 0.025 | 0.029 |
| 5.75 | 0.020 | 0.023 | 0.026 | 0.026 | 0.026 | 0.032 |
| 6.25 | 0.021 | 0.023 | 0.023 | 0.026 | 0.028 | 0.035 |
| 6.75 | 0.018 | 0.023 | 0.022 | 0.027 | 0.030 | 0.038 |
| 7.25 | 0.024 | 0.026 | 0.025 | 0.028 | 0.033 | 0.039 |
| 7.75 | 0.024 | 0.027 | 0.028 | 0.029 | 0.033 | 0.041 |
| 8.25 | 0.025 | 0.027 | 0.028 | 0.027 | 0.031 | 0.042 |
| 8.75 | 0.025 | 0.026 | 0.022 | 0.025 | 0.033 | 0.045 |
| 9.25 | 0.018 | 0.020 | 0.020 | 0.026 | 0.036 | 0.048 |
| 9.75 | 0.015 | 0.019 | 0.023 | 0.029 | 0.038 | 0.049 |
| 10.25 | 0.021 | 0.024 | 0.027 | 0.030 | 0.039 | 0.051 |
| 10.75 | 0.026 | 0.027 | 0.030 | 0.032 | 0.038 | 0.054 |
| 11.25 | 0.019 | 0.027 | 0.034 | 0.033 | 0.037 | 0.058 |
| 11.75 | 0.021 | 0.035 | 0.033 | 0.030 | 0.040 | 0.066 |
| 12.25 | 0.038 | 0.032 | 0.026 | 0.027 | 0.050 | 0.075 |
| 12.75 | 0.034 | 0.020 | 0.022 | 0.032 | 0.064 | 0.085 |
| 13.25 | 0.012 | 0.017 | 0.030 | 0.047 | 0.081 | 0.094 |
| 13.75 | 0.018 | 0.028 | 0.049 | 0.068 | 0.098 | 0.105 |
| 14.25 | 0.034 | 0.049 | 0.076 | 0.100 | 0.109 | 0.110 |
| 14.75 | 0.059 | 0.086 | 0.120 | 0.125 | 0.116 | 0.107 |
| 15.25 | 0.119 | 0.133 | 0.140 | 0.125 | 0.119 | 0.102 |
| 15.75 | 0.143 | 0.142 | 0.125 | 0.120 | 0.121 | 0.093 |
| 16.25 | 0.141 | 0.127 | 0.112 | 0.125 | 0.117 | 0.082 |
| 16.75 | 0.117 | 0.105 | 0.124 | 0.131 | 0.104 | 0.072 |
| 17.25 | 0.110 | 0.117 | 0.136 | 0.119 | 0.093 | 0.060 |
| 17.75 | 0.129 | 0.129 | 0.113 | 0.104 | 0.080 | 0.049 |
| 18.25 | 0.119 | 0.106 | 0.100 | 0.093 | 0.066 | 0.040 |
| 18.75 | 0.107 | 0.095 | 0.099 | 0.081 | 0.050 | 0.030 |
| 19.25 | 0.095 | 0.099 | 0.091 | 0.064 | 0.035 | 0.022 |
| 19.75 | 0.097 | 0.093 | 0.069 | 0.048 | 0.023 | 0.017 |
| 20.25 | 0.095 | 0.078 | 0.047 | 0.032 | 0.016 | 0.014 |
| 20.75 | 0.077 | 0.054 | 0.034 | 0.017 | 0.012 | 0.011 |
| 21.25 | 0.046 | 0.035 | 0.015 | 0.010 | 0.009 | 0.010 |
| 21.75 | 0.029 | 0.011 | 0.007 | 0.007 | 0.008 | 0.008 |
| 22.25 | 0.008 | 0.004 | 0.005 | 0.006 | 0.007 | 0.008 |
| 22.75 | 0.002 | 0.002 | 0.004 | 0.005 | 0.006 | 0.007 |
| 23.25 | 0.000 | 0.002 | 0.003 | 0.004 | 0.005 | 0.006 |
| 23.75 | 0.000 | 0.001 | 0.003 | 0.004 | 0.005 | 0.005 |
| 24.25 | 0.000 | 0.001 | 0.003 | 0.004 | 0.005 | 0.005 |
| 24.75 | 0.000 | 0.001 | 0.002 | 0.004 | 0.004 | 0.004 |
| 25.25 | 0.000 | 0.001 | 0.002 | 0.003 | 0.004 | 0.004 |
| 25.75 | 0.000 | 0.001 | 0.002 | 0.003 | 0.003 | 0.004 |

The spectrum of Co in 1/THz, smoothed by a Gaussian of σ = 0.30 THz, up to 25.8 THz and without the empty rows:

| THz | Harmonic | 300 K | 625 K | 950 K | 1300 K | 1625 K |
| --- | --- | --- | --- | --- | --- | --- |
| 0.25 | 0.004 | 0.000 | 0.000 | 0.000 | 0.001 | 0.001 |
| 0.75 | 0.001 | 0.002 | 0.002 | 0.002 | 0.004 | 0.006 |
| 1.25 | 0.004 | 0.011 | 0.008 | 0.009 | 0.012 | 0.014 |
| 1.75 | 0.010 | 0.016 | 0.014 | 0.015 | 0.015 | 0.022 |
| 2.25 | 0.014 | 0.014 | 0.015 | 0.019 | 0.022 | 0.038 |
| 2.75 | 0.022 | 0.016 | 0.024 | 0.030 | 0.036 | 0.053 |
| 3.25 | 0.033 | 0.028 | 0.032 | 0.045 | 0.053 | 0.066 |
| 3.75 | 0.044 | 0.046 | 0.039 | 0.055 | 0.064 | 0.081 |
| 4.25 | 0.046 | 0.048 | 0.045 | 0.060 | 0.080 | 0.105 |
| 4.75 | 0.050 | 0.068 | 0.067 | 0.081 | 0.100 | 0.115 |
| 5.25 | 0.074 | 0.083 | 0.087 | 0.091 | 0.106 | 0.128 |
| 5.75 | 0.086 | 0.084 | 0.097 | 0.098 | 0.114 | 0.133 |
| 6.25 | 0.104 | 0.103 | 0.104 | 0.107 | 0.118 | 0.124 |
| 6.75 | 0.093 | 0.108 | 0.103 | 0.118 | 0.116 | 0.118 |
| 7.25 | 0.112 | 0.119 | 0.115 | 0.119 | 0.118 | 0.108 |
| 7.75 | 0.114 | 0.119 | 0.122 | 0.115 | 0.110 | 0.098 |
| 8.25 | 0.113 | 0.114 | 0.116 | 0.105 | 0.093 | 0.088 |
| 8.75 | 0.111 | 0.111 | 0.091 | 0.091 | 0.086 | 0.080 |
| 9.25 | 0.083 | 0.086 | 0.078 | 0.083 | 0.084 | 0.075 |
| 9.75 | 0.070 | 0.072 | 0.077 | 0.081 | 0.081 | 0.066 |
| 10.25 | 0.076 | 0.076 | 0.082 | 0.075 | 0.072 | 0.056 |
| 10.75 | 0.083 | 0.076 | 0.077 | 0.071 | 0.062 | 0.044 |
| 11.25 | 0.067 | 0.067 | 0.077 | 0.067 | 0.050 | 0.036 |
| 11.75 | 0.067 | 0.070 | 0.072 | 0.052 | 0.037 | 0.031 |
| 12.25 | 0.065 | 0.061 | 0.053 | 0.033 | 0.030 | 0.027 |
| 12.75 | 0.058 | 0.035 | 0.028 | 0.025 | 0.027 | 0.026 |
| 13.25 | 0.020 | 0.017 | 0.021 | 0.024 | 0.025 | 0.026 |
| 13.75 | 0.014 | 0.016 | 0.020 | 0.023 | 0.025 | 0.027 |
| 14.25 | 0.016 | 0.018 | 0.022 | 0.025 | 0.026 | 0.028 |
| 14.75 | 0.018 | 0.020 | 0.028 | 0.029 | 0.028 | 0.028 |
| 15.25 | 0.028 | 0.028 | 0.034 | 0.029 | 0.030 | 0.026 |
| 15.75 | 0.031 | 0.033 | 0.031 | 0.029 | 0.032 | 0.022 |
| 16.25 | 0.034 | 0.031 | 0.029 | 0.033 | 0.030 | 0.018 |
| 16.75 | 0.031 | 0.026 | 0.035 | 0.036 | 0.024 | 0.014 |
| 17.25 | 0.029 | 0.033 | 0.040 | 0.030 | 0.018 | 0.011 |
| 17.75 | 0.040 | 0.039 | 0.030 | 0.022 | 0.014 | 0.009 |
| 18.25 | 0.038 | 0.026 | 0.022 | 0.017 | 0.011 | 0.007 |
| 18.75 | 0.026 | 0.019 | 0.018 | 0.013 | 0.008 | 0.005 |
| 19.25 | 0.020 | 0.017 | 0.014 | 0.010 | 0.006 | 0.004 |
| 19.75 | 0.016 | 0.013 | 0.010 | 0.007 | 0.004 | 0.003 |
| 20.25 | 0.014 | 0.011 | 0.006 | 0.004 | 0.003 | 0.003 |
| 20.75 | 0.011 | 0.006 | 0.004 | 0.002 | 0.002 | 0.003 |
| 21.25 | 0.005 | 0.003 | 0.002 | 0.002 | 0.002 | 0.002 |
| 21.75 | 0.002 | 0.001 | 0.001 | 0.001 | 0.002 | 0.002 |
| 22.25 | 0.000 | 0.000 | 0.001 | 0.001 | 0.002 | 0.002 |
| 22.75 | 0.000 | 0.000 | 0.001 | 0.001 | 0.001 | 0.002 |
| 23.25 | 0.000 | 0.000 | 0.001 | 0.001 | 0.001 | 0.002 |
| 23.75 | 0.000 | 0.000 | 0.001 | 0.001 | 0.001 | 0.001 |
| 24.25 | 0.000 | 0.000 | 0.001 | 0.001 | 0.001 | 0.001 |
| 24.75 | 0.000 | 0.000 | 0.001 | 0.001 | 0.001 | 0.001 |
| 25.25 | 0.000 | 0.000 | 0.001 | 0.001 | 0.001 | 0.001 |
| 25.75 | 0.000 | 0.000 | 0.000 | 0.001 | 0.001 | 0.001 |

The spectrum of Pb in 1/THz, smoothed by a Gaussian of σ = 0.30 THz, up to 25.8 THz and without the empty rows:

| THz | Harmonic | 300 K | 625 K | 950 K | 1300 K | 1625 K |
| --- | --- | --- | --- | --- | --- | --- |
| 0.25 | 0.014 | 0.001 | 0.001 | 0.002 | 0.004 | 0.008 |
| 0.75 | 0.018 | 0.032 | 0.019 | 0.022 | 0.054 | 0.082 |
| 1.25 | 0.270 | 0.279 | 0.217 | 0.228 | 0.333 | 0.458 |
| 1.75 | 0.685 | 0.732 | 0.766 | 0.793 | 0.815 | 0.803 |
| 2.25 | 0.653 | 0.650 | 0.686 | 0.667 | 0.520 | 0.383 |
| 2.75 | 0.187 | 0.166 | 0.169 | 0.149 | 0.122 | 0.095 |
| 3.25 | 0.053 | 0.037 | 0.040 | 0.037 | 0.038 | 0.042 |
| 3.75 | 0.026 | 0.023 | 0.019 | 0.020 | 0.022 | 0.025 |
| 4.25 | 0.015 | 0.014 | 0.013 | 0.015 | 0.015 | 0.018 |
| 4.75 | 0.012 | 0.011 | 0.010 | 0.010 | 0.011 | 0.013 |
| 5.25 | 0.008 | 0.007 | 0.008 | 0.007 | 0.009 | 0.011 |
| 5.75 | 0.004 | 0.005 | 0.006 | 0.006 | 0.008 | 0.010 |
| 6.25 | 0.006 | 0.006 | 0.007 | 0.006 | 0.008 | 0.009 |
| 6.75 | 0.004 | 0.005 | 0.005 | 0.005 | 0.007 | 0.007 |
| 7.25 | 0.004 | 0.005 | 0.005 | 0.006 | 0.007 | 0.006 |
| 7.75 | 0.004 | 0.005 | 0.007 | 0.006 | 0.005 | 0.005 |
| 8.25 | 0.006 | 0.006 | 0.006 | 0.004 | 0.004 | 0.004 |
| 8.75 | 0.005 | 0.004 | 0.003 | 0.003 | 0.003 | 0.003 |
| 9.25 | 0.002 | 0.002 | 0.002 | 0.002 | 0.002 | 0.003 |
| 9.75 | 0.001 | 0.001 | 0.002 | 0.002 | 0.002 | 0.002 |
| 10.25 | 0.001 | 0.001 | 0.002 | 0.001 | 0.002 | 0.002 |
| 10.75 | 0.002 | 0.001 | 0.001 | 0.001 | 0.001 | 0.001 |
| 11.25 | 0.001 | 0.001 | 0.001 | 0.001 | 0.001 | 0.001 |
| 11.75 | 0.001 | 0.001 | 0.001 | 0.001 | 0.001 | 0.001 |
| 12.25 | 0.001 | 0.001 | 0.001 | 0.001 | 0.001 | 0.001 |
| 12.75 | 0.001 | 0.001 | 0.001 | 0.001 | 0.001 | 0.001 |
| 13.25 | 0.001 | 0.000 | 0.000 | 0.000 | 0.000 | 0.001 |
| 13.75 | 0.000 | 0.000 | 0.000 | 0.000 | 0.000 | 0.001 |

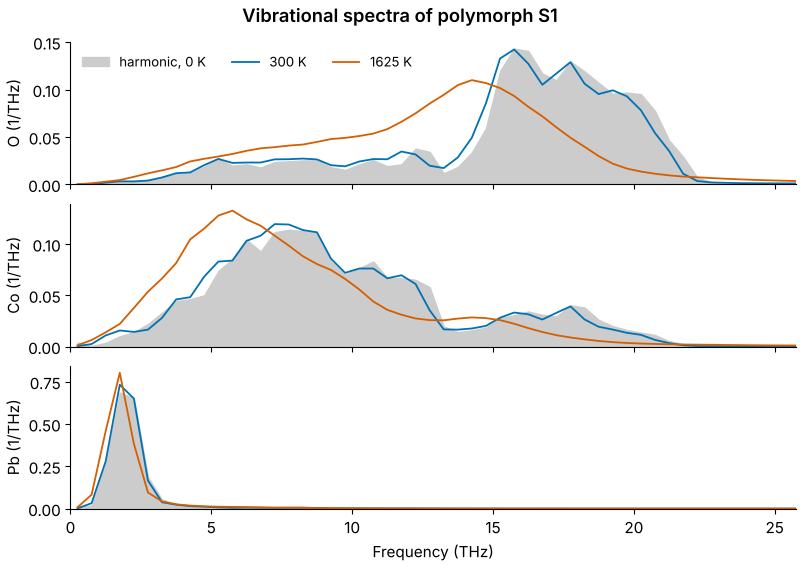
Each element's vibrational spectrum in polymorph S1, from its velocities at 300 and 1625 K, over the harmonic spectrum of the same box at 0 K (grey). Each curve has an area of 1.

Each element's mean frequency is the first moment of its spectrum before smoothing, from 0.2 THz to a quarter above the highest harmonic mode. Broad tails count in it, so it can rise while the peaks fall. The table has it in THz, with the error from the scatter between parts of the run, and its change from the harmonic one.

| Element | Harmonic | 300 K | 625 K | 950 K | 1300 K | 1625 K |
| --- | --- | --- | --- | --- | --- | --- |
| O | 15.65 | 15.30 ± 0.06 (−2.3%) | 15.05 ± 0.03 (−3.9%) | 14.60 ± 0.06 (−6.7%) | 13.84 ± 0.02 (−11.5%) | 12.92 ± 0.02 (−17.4%) |
| Co | 9.74 | 9.46 ± 0.06 (−2.9%) | 9.43 ± 0.05 (−3.2%) | 8.99 ± 0.07 (−7.8%) | 8.52 ± 0.02 (−12.6%) | 7.87 ± 0.02 (−19.3%) |
| Pb | 2.17 | 2.16 ± 0.02 (−0.5%) | 2.21 ± 0.01 (+1.7%) | 2.17 ± 0.01 (−0.0%) | 2.11 ± 0.01 (−2.9%) | 2.05 ± 0.02 (−5.8%) |
